# Growing a film: the amorphous limit and substrates: TlPPo3, polymorph S2

The nominal charges in TlPPo3 are Tl +1, P +5 and Po -2.

Five copies of S1, of 120 atoms each, were melted in the learned potential at 1600 K, which is superheated and no melting point, and held there for 4 ps. Each liquid was relaxed as it stood, and also cooled from 1200 to 320 K at 55 K/ps and then relaxed.

To melt it, the crystal was expanded and heated in steps. The slowest element's mean square displacement in each step, as the median of the five, and then in each held liquid over its second half:
```
1200 K  0.82 Å²
1600 K  5.07 Å²
in the liquids: 8.4 7.6 8.0 6.9 8.4 Å²
```

Energies in meV/atom at 0 K. Strongest Bragg peak (S1 has 0.82; above 0.5 not counted as a glass). Share of the nominal anions bonded to another one.
```
melt  quench   E - E(S1)  V/V(S1)  Bragg peak  paired anions
   1  at once      +91.3     1.04        0.11           0.96
   2  at once      +94.4     1.06        0.14           1.00
   3  at once      +95.8     1.05        0.20           1.00
   4  at once      +83.7     1.04        0.14           0.99
   5  at once     +104.6     1.04        0.10           0.99
   1  cooled       +81.0     1.04        0.13           0.99
   2  cooled       +77.0     1.04        0.16           1.00
   3  cooled       +60.7     1.04        0.16           1.00
   4  cooled       +87.1     1.07        0.12           0.97
   5  cooled       +92.1     1.02        0.16           0.97
at once: 5 glasses, lowest +83.7, mean +94.0, standard deviation 7.6
cooled: 5 glasses, lowest +60.7, mean +79.6, standard deviation 12.0
```

The samples are small and were cooled in picoseconds, so a real amorphous film would lie lower, and the limit is an upper bound. The standard deviation is between melts, and leaves out the error of the potential. Only lattices were compared, with nothing calculated of the interface or of reactions at it. Matches in large cells often arise by chance.

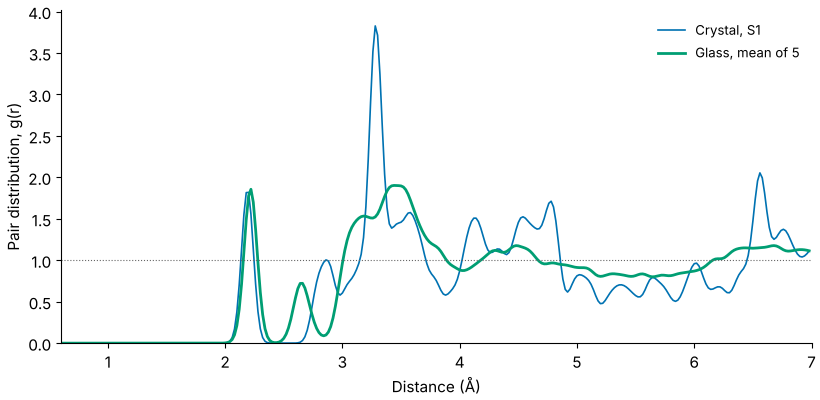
The pair distribution of all atoms in S1 and in the cooled glasses, broadened by 0.05 Å.

Each close polymorph's matches follow. Planes are indexed in the conventional cell on the first line, and a positive strain stretches the film.

```
S3: P1, a b c 6.478 13.520 16.587, angles 93.1 99.0 102.7, from DFT
substrate  face        film plane  cells, film:substrate  area (Å²)  film's strains (%)
CdTe       (0 0 1)     (0 1 0)                       1:5      106.4  +2.24 -1.97
MgF2       (0 0 1)     (0 1 0)                       1:5      105.6  +1.85 -2.34
KBr        (0 0 1)     (0 1 0)                       1:5      106.8  +2.45 -1.76
TiO2       (0 0 1)     (0 1 0)                       1:5      105.0  +1.57 -2.60
substrates that match: 4 of 29
```

```
S1: P1, a b c 6.474 13.478 16.572, angles 93.3 98.7 102.0, from DFT
substrate  face        film plane  cells, film:substrate  area (Å²)  film's strains (%)
CdTe       (0 0 1)     (0 1 0)                       1:5      106.4  +2.47 -2.09
MgF2       (0 0 1)     (0 1 0)                       1:5      105.6  +2.08 -2.47
KBr        (0 0 1)     (0 1 0)                       1:5      106.8  +2.68 -1.89
TiO2       (0 0 1)     (0 1 0)                       1:5      105.0  +1.81 -2.73
substrates that match: 4 of 29
```

```
S4: P1, a b c 6.528 12.995 16.754, angles 90.3 96.3 90.2, from DFT
substrate  face        film plane  cells, film:substrate  area (Å²)  film's strains (%)
CdTe       (0 0 1)     (0 0 1)                       1:4       85.1  +0.46 -0.13
MgF2       (0 0 1)     (0 0 1)                       1:4       84.5  +0.07 -0.51
KBr        (0 0 1)     (0 0 1)                       1:4       85.5  +0.67 +0.08
TiO2       (0 0 1)     (0 0 1)                       1:4       84.0  -0.20 -0.77
MgO        (0 0 1)     (0 0 1)                      1:10       87.6  +1.94 +1.35
substrates that match: 5 of 29
```

```
S8: P1, a b c 6.521 13.000 16.700, angles 90.2 95.5 90.1, from DFT
substrate  face        film plane  cells, film:substrate  area (Å²)  film's strains (%)
MgF2       (0 0 1)     (0 0 1)                       1:4       84.5  -0.01 -0.35
CdTe       (0 0 1)     (0 0 1)                       1:4       85.1  +0.37 +0.03
KBr        (0 0 1)     (0 0 1)                       1:4       85.5  +0.58 +0.24
TiO2       (0 0 1)     (0 0 1)                       1:4       84.0  -0.28 -0.62
MgO        (0 0 1)     (0 0 1)                      1:10       87.6  +1.85 +1.50
substrates that match: 5 of 29
```

```
S5: P1, a b c 6.515 12.947 16.745, angles 89.4 85.2 89.9, from DFT
substrate  face        film plane  cells, film:substrate  area (Å²)  film's strains (%)
MgF2       (0 0 1)     (0 0 1)                       1:4       84.5  +0.39 -0.27
TiO2       (0 0 1)     (0 0 1)                       1:4       84.0  +0.12 -0.54
CdTe       (0 0 1)     (0 0 1)                       1:4       85.1  +0.78 +0.12
KBr        (0 0 1)     (0 0 1)                       1:4       85.5  +0.99 +0.32
MgO        (0 0 1)     (0 0 1)                      1:10       87.6  +2.27 +1.59
Cu         (1 1 1)     (0 1 0)                      1:20      109.8  +2.80 -1.74
substrates that match: 6 of 29
```

```
S14: P1, a b c 6.522 12.992 16.705, angles 89.9 84.8 89.8, from DFT
substrate  face        film plane  cells, film:substrate  area (Å²)  film's strains (%)
MgF2       (0 0 1)     (0 0 1)                       1:4       84.5  +0.08 -0.40
CdTe       (0 0 1)     (0 0 1)                       1:4       85.1  +0.46 -0.02
KBr        (0 0 1)     (0 0 1)                       1:4       85.5  +0.67 +0.19
TiO2       (0 0 1)     (0 0 1)                       1:4       84.0  -0.19 -0.67
MgO        (0 0 1)     (0 0 1)                      1:10       87.6  +1.94 +1.45
substrates that match: 5 of 29
```

```
S7: P1, a b c 6.510 12.942 16.807, angles 89.8 84.6 89.9, from DFT
substrate  face        film plane  cells, film:substrate  area (Å²)  film's strains (%)
MgF2       (0 0 1)     (0 0 1)                       1:4       84.5  +0.44 -0.19
TiO2       (0 0 1)     (0 0 1)                       1:4       84.0  +0.17 -0.46
CdTe       (0 0 1)     (0 0 1)                       1:4       85.1  +0.83 +0.19
KBr        (0 0 1)     (0 0 1)                       1:4       85.5  +1.04 +0.40
MgO        (0 0 1)     (0 0 1)                      1:10       87.6  +2.32 +1.67
substrates that match: 5 of 29
```

```
S9: P1, a b c 6.520 12.933 16.833, angles 90.1 96.0 90.1, from DFT
substrate  face        film plane  cells, film:substrate  area (Å²)  film's strains (%)
MgF2       (0 0 1)     (0 0 1)                       1:4       84.5  +0.51 -0.34
TiO2       (0 0 1)     (0 0 1)                       1:4       84.0  +0.24 -0.60
CdTe       (0 0 1)     (0 0 1)                       1:4       85.1  +0.89 +0.05
KBr        (0 0 1)     (0 0 1)                       1:4       85.5  +1.10 +0.25
MgO        (0 0 1)     (0 0 1)                      1:10       87.6  +2.38 +1.52
substrates that match: 5 of 29
```

```
S6: P1, a b c 6.529 12.998 16.751, angles 89.9 84.4 89.9, from DFT
substrate  face        film plane  cells, film:substrate  area (Å²)  film's strains (%)
CdTe       (0 0 1)     (0 0 1)                       1:4       85.1  +0.39 -0.09
MgF2       (0 0 1)     (0 0 1)                       1:4       84.5  +0.00 -0.47
KBr        (0 0 1)     (0 0 1)                       1:4       85.5  +0.59 +0.12
TiO2       (0 0 1)     (0 0 1)                       1:4       84.0  -0.27 -0.74
MgO        (0 0 1)     (0 0 1)                      1:10       87.6  +1.87 +1.39
substrates that match: 5 of 29
```

Those substrates' conventional cells, in Å, as relaxed in r²SCAN+rVV10:
```
CaF2     Fm-3m     5.413 5.413 5.413
Si       Fd-3m     5.434 5.434 5.434
GaP      F-43m     5.439 5.439 5.439
ZnO      P6_3mc    3.231 3.231 5.201
CdTe     F-43m     6.523 6.523 6.523
MgF2     P4_2/mnm  4.595 4.595 3.030
KBr      Fm-3m     6.537 6.537 6.537
TiO2     P4_2/mnm  4.583 4.583 2.951
MgO      Fm-3m     4.187 4.187 4.187
Cu       Fm-3m     3.561 3.561 3.561
```
